# The statistical mechanics of YMnCNO3

The nominal charges in YMnCNO3 are Y +3, Mn +2, C +4, N -3 and O -2. This works out the orderings within each of its polymorphs, which polymorph is lowest at each temperature, and whether it would split into other compounds. These energies come from a learned interatomic potential, not from DFT, and are for static structures at zero pressure. Heights are in meV per atom above the lowest state that the search found. A structure is given by its space group, its conventional cell in Å and degrees, and one atom of each site, with its Wyckoff position and fractional coordinates. Wave vectors and meshes refer to the primitive cell that was calculated, which isn't always the one printed. An atom's neighbours are those within 1.2 times the distance of its nearest, with each distance scaled by the two atoms' covalent radii, and any within the sum of those radii.

## Exchanges

The energy in eV to exchange two atoms and relax, from the cheapest to the dearest exchange tried:
In S1, in a cell of 56 atoms: C with Mn, 5.21 to 7.06; C with Y, 6.57 to 9.90; N with O, 2.18 to 3.48; Mn with Y, 0.72 to 1.25.
In S2, in a cell of 56 atoms: C with Mn, 4.67 to 7.09; C with Y, 8.35 to 9.90; N with O, 2.16 to 3.52; Mn with Y, 0.61 to 1.31.
In S3, in a cell of 56 atoms: C with Mn, 2.28 to 7.97; C with Y, 8.83 to 9.14; N with O, 2.01 to 3.49; Mn with Y, 0.61 to 1.37.
In S4, in a cell of 56 atoms: C with Mn, 3.81 to 8.20; C with Y, 8.38 to 9.08; N with O, 2.15 to 3.46; Mn with Y, 0.61 to 1.14.
In S5, in a cell of 56 atoms: C with Mn, 4.51 to 7.87; C with Y, 8.12 to 8.68; N with O, 1.95 to 3.41; Mn with Y, 0.63 to 1.29.
In S6, in a cell of 42 atoms: C with Mn, 2.25 to 8.02; C with Y, 6.60 to 8.87; N with O, 1.50 to 3.45; Mn with Y, 0.30 to 0.91.
In S7, in a cell of 42 atoms: C with Mn, 3.67 to 7.76; C with Y, 6.39 to 8.50; N with O, 1.17 to 3.40; Mn with Y, 0.25 to 0.51.
In S8, in a cell of 56 atoms: C with Mn, 2.72 to 8.03; C with Y, 8.85 to 9.05; N with O, 1.97 to 3.58; Mn with Y, 0.76 to 1.13.
In S9, in a cell of 56 atoms: C with Mn, 4.78 to 7.21; C with Y, 6.78 to 10.06; N with O, 2.22 to 3.34; Mn with Y, 0.28 to 0.93.

## Framework F1

Framework F1 was taken from state S6. In its cell of 42 atoms, Mn and Y share sites, which gives 924 arrangements. With the shared sites taken as alike it has space group P1, and 3 symmetry operations map the cell on itself. Symmetry leaves 312 distinct ones, and all were relaxed. In 1 the atoms left the framework as they relaxed.

At 300 K, kT = 0.02585 eV. For F1, the 10 largest terms g exp(−ΔE/kT), with ΔE in eV for the cell of 42 atoms above its lowest ordering, and g the number of arrangements that an ordering stands for:
1 × exp(−0.0000/0.02585) = 1
3 × exp(−0.2565/0.02585) = 0.0001473
3 × exp(−0.2988/0.02585) = 2.869e-05
3 × exp(−0.3554/0.02585) = 3.211e-06
1 × exp(−0.3346/0.02585) = 2.396e-06
3 × exp(−0.3762/0.02585) = 1.437e-06
3 × exp(−0.4249/0.02585) = 2.186e-07
3 × exp(−0.4277/0.02585) = 1.957e-07
3 × exp(−0.4340/0.02585) = 1.534e-07
3 × exp(−0.4767/0.02585) = 2.949e-08
The other 302 orderings add 7.684e-08.
Z = 1, so F = −kT ln Z = 0.0000 eV for the cell, or 0.00 meV/atom. The mean ΔE is 0.0000 eV, so S = ln Z + ⟨ΔE⟩/kT = 0.000 + 0.002 = 0.002 k for the cell, against ln 924 = 6.829 k for a random arrangement.

The lowest ordering of F1:
P1; a 3.520, b 7.030, c 7.783, α 68.0, β 78.6, γ 75.7
Y 0.562 0.918 0.203
Y 0.293 0.788 0.855
Mn 0.699 0.268 0.791
Mn 0.894 0.393 0.107
C 0.820 0.074 0.499
C 0.224 0.606 0.513
N 0.889 0.113 0.330
N 0.758 0.025 0.669
O 0.128 0.671 0.346
O 0.176 0.426 0.628
O 0.392 0.724 0.556
O 0.091 0.042 0.995
O 0.753 0.711 0.036
O 0.439 0.426 0.966
Y has 7 or 8 N/O at 2.19–2.64 Å; Mn has 4 or 5 N/O at 2.02–2.25 Å; C has 2 or 3 N/O at 1.22–1.29 Å.
Volume 12.28 Å³/atom. Energy +1.7 meV/atom.

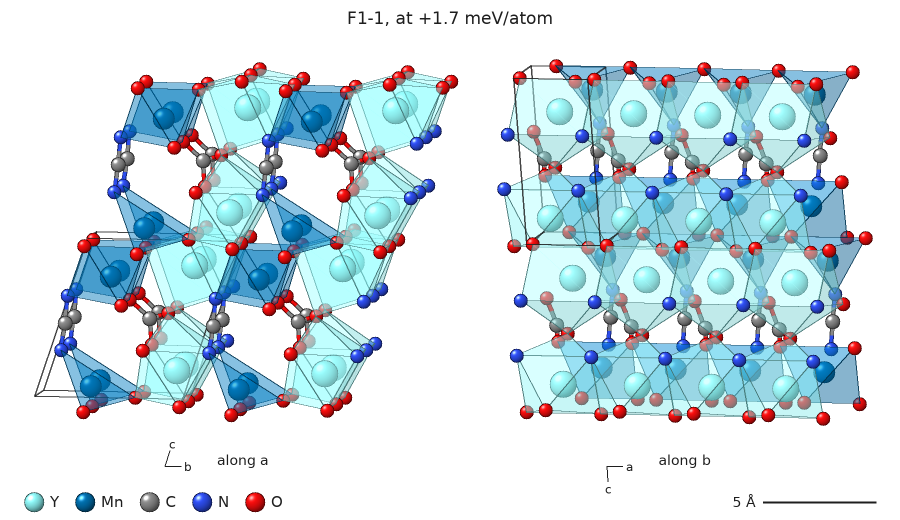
F1-1, at +1.7 meV/atom, seen along a (left) and along b (right), with its conventional cell outlined. Polyhedra are drawn round Y and Mn.

The special quasirandom structure of F1, relaxed:
P1; a 8.471, b 8.490, c 8.663, α 67.5, β 76.8, γ 62.9
Y 0.175 0.167 0.423
Y 0.261 0.801 0.814
Y 0.556 0.162 0.096
Y 0.983 0.870 0.481
Y 0.600 0.805 0.499
Y 0.359 0.864 0.166
Mn 0.938 0.787 0.151
Mn 0.979 0.184 0.059
Mn 0.691 0.875 0.866
Mn 0.289 0.174 0.781
Mn 0.586 0.224 0.456
Mn 0.842 0.159 0.717
C 0.631 0.523 0.997
C 0.791 0.488 0.324
C 0.958 0.471 0.639
C 0.161 0.493 0.947
C 0.274 0.509 0.299
C 0.470 0.495 0.629
N 0.541 0.693 0.954
N 0.714 0.354 0.041
N 0.877 0.635 0.627
N 0.038 0.304 0.653
N 0.178 0.672 0.290
N 0.369 0.346 0.306
O 0.646 0.640 0.303
O 0.789 0.326 0.392
O 0.943 0.500 0.282
O 0.765 0.953 0.312
O 0.799 0.004 0.959
O 0.099 0.044 0.277
O 0.044 0.662 0.935
O 0.119 0.366 0.952
O 0.326 0.464 0.948
O 0.168 0.980 0.966
O 0.070 0.977 0.624
O 0.463 0.050 0.963
O 0.366 0.673 0.588
O 0.416 0.380 0.621
O 0.624 0.446 0.671
O 0.389 0.993 0.628
O 0.423 0.000 0.299
O 0.738 0.011 0.627
Y has 6 or 7 N/O at 2.15–2.62 Å; Mn has 4 to 6 N/O at 1.96–2.38 Å; C has 2 or 3 N/O at 1.21–1.30 Å.
Volume 12.17 Å³/atom. Energy +25.6 meV/atom.

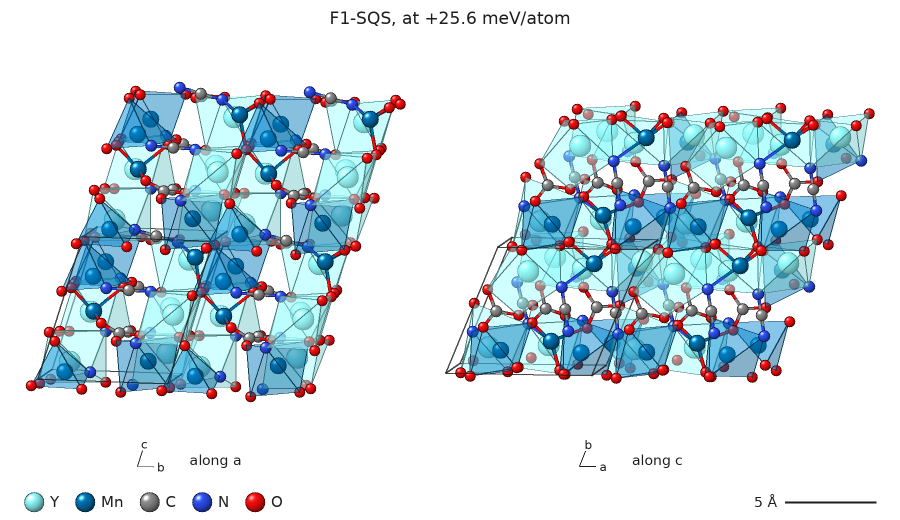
F1-SQS, at +25.6 meV/atom, seen along a (left) and along c (right), with its conventional cell outlined. Polyhedra are drawn round Y and Mn where four to nine neighbours enclose it.

## Framework F2

Framework F2 was taken from state S7. In its cell of 42 atoms, Mn and Y share sites, which gives 924 arrangements. With the shared sites taken as alike it has space group P1, and 1 symmetry operations map the cell on itself. Symmetry leaves 924 distinct ones, and all were relaxed. In 5 the atoms left the framework as they relaxed.

The lowest ordering of F2:
P1; a 7.553, b 8.446, c 8.590, α 74.2, β 85.5, γ 72.3
Y 0.743 0.355 0.299
Y 0.048 0.846 0.929
Y 0.742 0.985 0.602
Y 0.694 0.872 0.216
Y 0.100 0.181 0.587
Y 0.712 0.231 0.889
Mn 0.078 0.491 0.229
Mn 0.119 0.333 0.902
Mn 0.076 0.676 0.562
Mn 0.077 0.047 0.224
Mn 0.779 0.610 0.915
Mn 0.727 0.566 0.563
C 0.372 0.695 0.327
C 0.413 0.155 0.302
C 0.408 0.360 0.620
C 0.401 0.844 0.670
C 0.402 0.024 0.917
C 0.417 0.474 0.014
N 0.543 0.639 0.326
N 0.202 0.753 0.326
N 0.577 0.312 0.600
N 0.239 0.403 0.645
N 0.570 0.993 0.926
N 0.231 0.057 0.908
O 0.285 0.595 0.046
O 0.879 0.024 0.084
O 0.925 0.426 0.434
O 0.935 0.101 0.429
O 0.588 0.143 0.307
O 0.292 0.274 0.349
O 0.372 0.042 0.252
O 0.806 0.787 0.459
O 0.901 0.078 0.749
O 0.929 0.748 0.761
O 0.538 0.710 0.724
O 0.427 0.991 0.604
O 0.233 0.838 0.681
O 0.863 0.418 0.784
O 0.877 0.688 0.095
O 0.981 0.331 0.120
O 0.389 0.359 0.957
O 0.589 0.457 0.044
Y has 6 or 7 N/O at 2.15–2.66 Å (uncounted ones from 2.67); Mn has 5 N/O at 2.03–2.50 Å; C has 2 or 3 N/O at 1.22–1.30 Å.
Volume 11.96 Å³/atom. Energy +2.1 meV/atom.

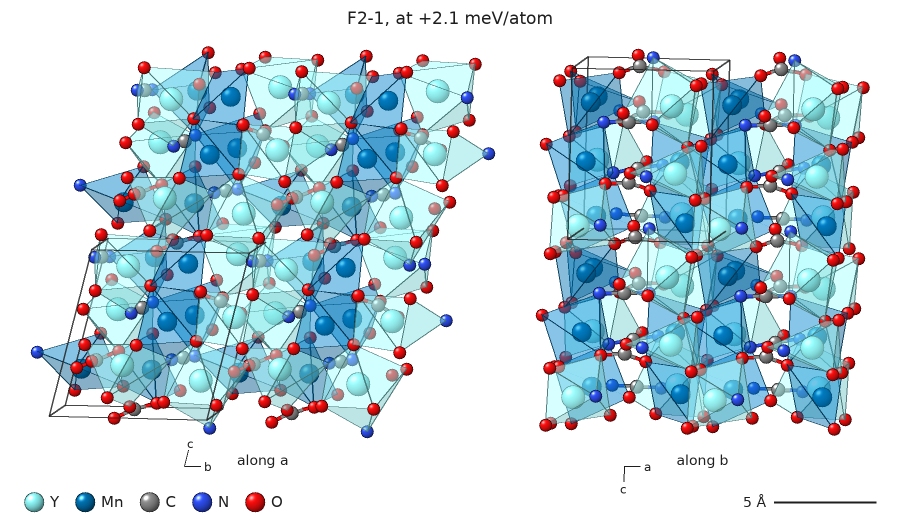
F2-1, at +2.1 meV/atom, seen along a (left) and along b (right), with its conventional cell outlined. Polyhedra are drawn round Y and Mn.

The special quasirandom structure of F2, relaxed:
P1; a 7.629, b 8.524, c 8.686, α 73.9, β 84.0, γ 72.2
Y 0.763 0.295 0.280
Y 0.062 0.540 0.259
Y 0.127 0.356 0.898
Y 0.696 0.905 0.214
Y 0.743 0.652 0.937
Y 0.730 0.538 0.564
Mn 0.043 0.868 0.880
Mn 0.737 0.020 0.625
Mn 0.070 0.742 0.544
Mn 0.100 0.989 0.217
Mn 0.077 0.143 0.555
Mn 0.752 0.228 0.896
C 0.410 0.681 0.300
C 0.391 0.143 0.322
C 0.396 0.395 0.601
C 0.415 0.855 0.672
C 0.378 0.985 0.966
C 0.423 0.437 0.009
N 0.578 0.646 0.301
N 0.240 0.719 0.300
N 0.559 0.334 0.570
N 0.233 0.459 0.636
N 0.543 0.918 0.974
N 0.209 0.055 0.961
O 0.254 0.526 0.014
O 0.841 0.105 0.120
O 0.914 0.376 0.434
O 0.944 0.036 0.430
O 0.560 0.138 0.326
O 0.262 0.264 0.354
O 0.361 0.020 0.282
O 0.870 0.717 0.411
O 0.897 0.098 0.746
O 0.905 0.767 0.744
O 0.527 0.704 0.724
O 0.470 0.986 0.627
O 0.240 0.872 0.666
O 0.850 0.435 0.803
O 0.906 0.759 0.074
O 0.942 0.423 0.102
O 0.459 0.308 0.949
O 0.551 0.472 0.065
Y has 6 or 7 N/O at 2.13–2.53 Å; Mn has 4 to 6 N/O at 1.97–2.42 Å; C has 2 or 3 N/O at 1.21–1.30 Å.
Volume 12.30 Å³/atom. Energy +29.9 meV/atom.

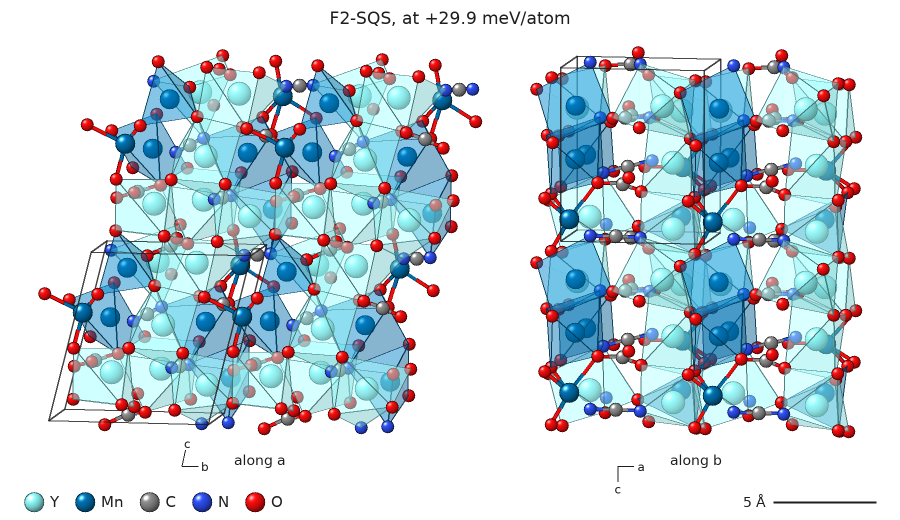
F2-SQS, at +29.9 meV/atom, seen along a (left) and along b (right), with its conventional cell outlined. Polyhedra are drawn round Y and Mn where four to nine neighbours enclose it.

## Framework F3

Framework F3 was taken from state S9. In its cell of 56 atoms, Mn and Y share sites, which gives 12870 arrangements. With the shared sites taken as alike it has space group P1, and 2 symmetry operations map the cell on itself. 776 distinct ones were relaxed. A lattice cluster expansion proposed most of them, by importance sampling, but every energy is the potential's own. In 28 the atoms left the framework as they relaxed.

At 300 K, kT = 0.02585 eV. For F3, the 10 largest terms g exp(−ΔE/kT), with ΔE in eV for the cell of 56 atoms above its lowest ordering, and g the number of arrangements that an ordering stands for:
1 × exp(−0.0000/0.02585) = 1
2 × exp(−0.2811/0.02585) = 3.788e-05
2 × exp(−0.3583/0.02585) = 1.915e-06
2 × exp(−0.3713/0.02585) = 1.158e-06
2 × exp(−0.3963/0.02585) = 4.408e-07
2 × exp(−0.4603/0.02585) = 3.698e-08
2 × exp(−0.5867/0.02585) = 2.79e-10
2 × exp(−0.6109/0.02585) = 1.092e-10
2 × exp(−0.6150/0.02585) = 9.324e-11
1.715 × exp(−0.6233/0.02585) = 5.789e-11
The other 766 orderings add 1.293e-10.
Z = 1, so F = −kT ln Z = 0.0000 eV for the cell, or 0.00 meV/atom. The mean ΔE is 0.0000 eV, so S = ln Z + ⟨ΔE⟩/kT = 0.000 + 0.000 = 0.001 k for the cell, against ln 12870 = 9.463 k for a random arrangement.

At 900 K, kT = 0.07756 eV. For F3, the 10 largest terms g exp(−ΔE/kT), with ΔE in eV for the cell of 56 atoms above its lowest ordering, and g the number of arrangements that an ordering stands for:
1 × exp(−0.0000/0.07756) = 1
2 × exp(−0.2811/0.07756) = 0.05331
2 × exp(−0.3583/0.07756) = 0.01971
2 × exp(−0.3713/0.07756) = 0.01667
2 × exp(−0.3963/0.07756) = 0.01208
2 × exp(−0.4603/0.07756) = 0.005289
12.13 × exp(−0.7119/0.07756) = 0.001251
2 × exp(−0.5867/0.07756) = 0.001037
2 × exp(−0.6109/0.07756) = 0.0007588
2 × exp(−0.6150/0.07756) = 0.0007198
The other 766 orderings add 0.006934.
Z = 1.118, so F = −kT ln Z = -0.0086 eV for the cell, or -0.15 meV/atom. The mean ΔE is 0.0386 eV, so S = ln Z + ⟨ΔE⟩/kT = 0.111 + 0.498 = 0.609 k for the cell, against ln 12870 = 9.463 k for a random arrangement.

For F3 against temperature: the mean energy and the free energy of the arrangements (meV/atom above the lowest state, without vibrations), their entropy and heat capacity (k per atom), the lowest ordering's share, and the Warren–Cowley parameters of nearest shared sites (Mn-Y), which are negative where unlike neighbours are commoner than by chance. Where the atoms' sizes differ much, that shell can miss the longer bonds, and since the parameters are normalised by the overall composition they can then pass their usual bounds. An ordering's symmetry copies count as arrangements here. A random arrangement's entropy is 0.169 k per atom.
100 K: E +2.2, F +2.2, S 0.000, C 0.000, lowest 100%, α 0.27
200 K: E +2.2, F +2.2, S 0.000, C 0.000, lowest 100%, α 0.27
300 K: E +2.2, F +2.2, S 0.000, C 0.000, lowest 100%, α 0.27
450 K: E +2.2, F +2.2, S 0.000, C 0.002, lowest 100%, α 0.27
600 K: E +2.3, F +2.2, S 0.002, C 0.009, lowest 99%, α 0.27
750 K: E +2.5, F +2.2, S 0.005, C 0.023, lowest 95%, α 0.27
900 K: E +2.9, F +2.1, S 0.011, C 0.043, lowest 89%, α 0.26
1050 K: E +3.6, F +1.9, S 0.019, C 0.071, lowest 81%, α 0.24; 1.4% rests on samples worth 9 independent ones
1200 K: E +4.8, F +1.6, S 0.031, C 0.106, lowest 70%, α 0.22; 3.9% rests on samples worth 12 independent ones
1500 K: E +8.4, F +0.4, S 0.062, C 0.163, lowest 45%, α 0.17; 15% rests on samples worth 18 independent ones
1800 K: E +12.6, F -1.6, S 0.092, C 0.158, lowest 25%, α 0.12; 32% rests on samples worth 24 independent ones

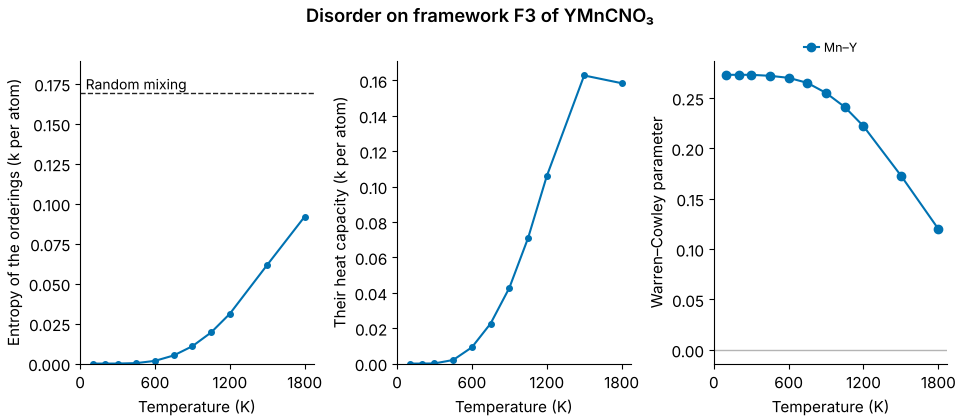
The orderings of framework F3 in equilibrium, without vibrations. Their entropy is 0.000 k per atom at 300 K and 0.011 at 900 K, against 0.169 for random mixing. A negative Warren–Cowley parameter means that unlike neighbours are commoner than by chance.

The lowest ordering of F3:
P1; a 3.486, b 8.890, c 11.271, α 83.1, β 82.0, γ 80.0
Y 0.421 0.403 0.830
Y 0.564 0.549 0.359
Y 0.942 0.901 0.301
Y 0.087 0.053 0.849
Mn 0.575 0.828 0.061
Mn 0.723 0.180 0.091
Mn 0.088 0.306 0.574
Mn 0.909 0.636 0.595
C 0.840 0.492 0.071
C 0.751 0.732 0.821
C 0.300 0.940 0.562
C 0.188 0.244 0.306
N 0.839 0.604 0.786
N 0.662 0.860 0.857
N 0.231 0.150 0.231
N 0.144 0.338 0.379
O 0.868 0.391 0.992
O 0.511 0.463 0.574
O 0.010 0.290 0.756
O 0.988 0.612 0.039
O 0.502 0.164 0.926
O 0.668 0.456 0.175
O 0.365 0.967 0.446
O 0.005 0.958 0.073
O 0.985 0.673 0.415
O 0.201 0.054 0.627
O 0.515 0.779 0.244
O 0.331 0.803 0.613
Y has 7 N/O at 2.15–2.59 Å; Mn has 5 or 6 N/O at 2.00–2.49 Å; C has 2 or 3 N/O at 1.22–1.32 Å.
Volume 12.11 Å³/atom. Energy +2.2 meV/atom.

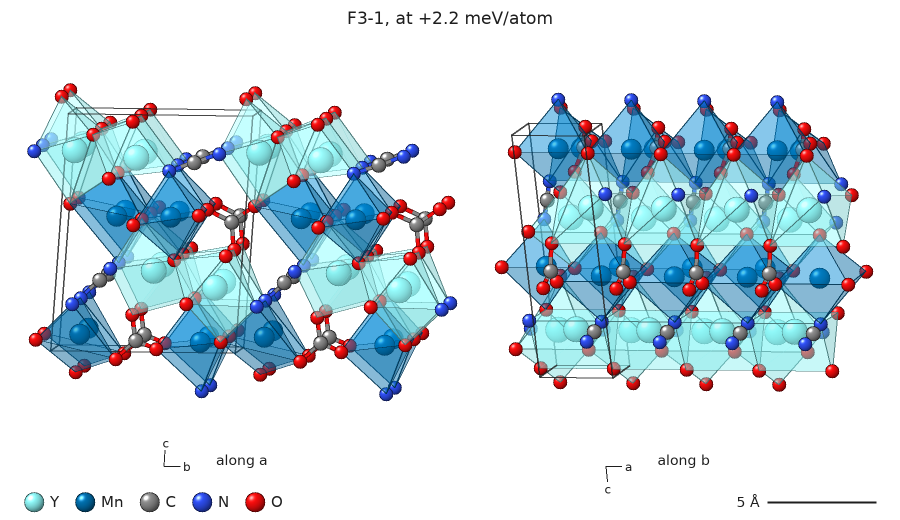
F3-1, at +2.2 meV/atom, seen along a (left) and along b (right), with its conventional cell outlined. Polyhedra are drawn round Y and Mn.

The special quasirandom structure of F3, relaxed:
P1; a 6.875, b 8.555, c 11.677, α 93.0, β 103.8, γ 92.5
Y 0.410 0.407 0.176
Y 0.571 0.198 0.911
Y 0.774 0.255 0.426
Y 0.909 0.402 0.178
Y 0.140 0.535 0.688
Y 0.290 0.306 0.446
Y 0.917 0.889 0.712
Y 0.741 0.643 0.417
Mn 0.776 0.838 0.946
Mn 0.617 0.557 0.673
Mn 0.430 0.911 0.728
Mn 0.543 0.043 0.130
Mn 0.233 0.660 0.416
Mn 0.258 0.825 0.943
Mn 0.075 0.188 0.938
Mn 0.045 0.054 0.175
C 0.510 0.513 0.931
C 0.252 0.766 0.190
C 0.456 0.964 0.460
C 0.667 0.212 0.671
C 0.029 0.507 0.938
C 0.744 0.745 0.177
C 0.973 0.962 0.435
C 0.165 0.195 0.673
N 0.221 0.640 0.231
N 0.281 0.892 0.149
N 0.707 0.113 0.744
N 0.626 0.311 0.599
N 0.695 0.618 0.210
N 0.793 0.871 0.145
N 0.238 0.117 0.756
N 0.091 0.276 0.592
O 0.091 0.437 0.034
O 0.533 0.438 0.382
O 0.677 0.249 0.231
O 0.414 0.608 0.977
O 0.371 0.218 0.031
O 0.454 0.459 0.820
O 0.370 0.986 0.544
O 0.011 0.955 0.903
O 0.333 0.547 0.562
O 0.489 0.081 0.400
O 0.663 0.770 0.762
O 0.503 0.825 0.431
O 0.666 0.451 0.994
O 0.975 0.458 0.388
O 0.184 0.277 0.247
O 0.990 0.649 0.940
O 0.859 0.179 0.045
O 0.013 0.423 0.840
O 0.882 0.990 0.517
O 0.517 0.953 0.938
O 0.857 0.638 0.605
O 0.014 0.075 0.375
O 0.201 0.773 0.754
O 0.008 0.820 0.408
Y has 6 to 8 N/O at 2.13–2.63 Å (uncounted ones from 2.60); Mn has 5 or 6 N/O at 2.00–2.48 Å; C has 2 or 3 N/O at 1.22–1.31 Å.
Volume 11.88 Å³/atom. Energy +22.6 meV/atom.

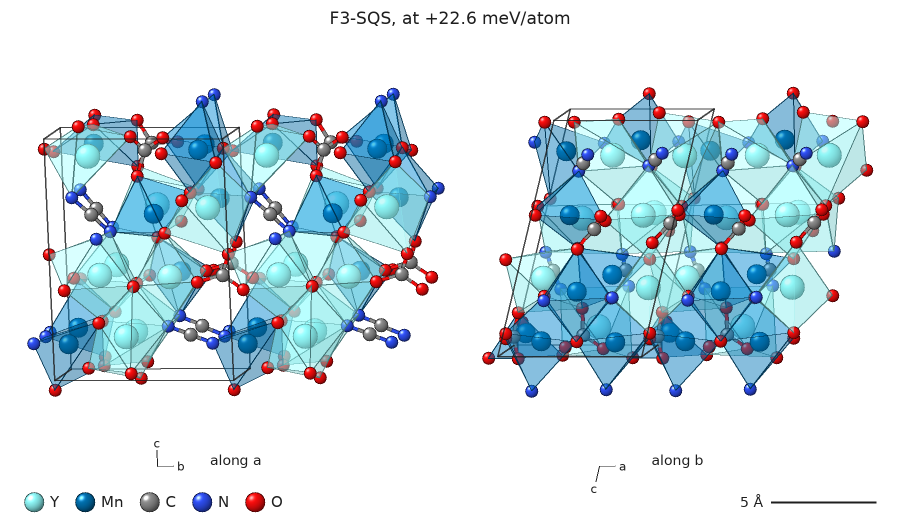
F3-SQS, at +22.6 meV/atom, seen along a (left) and along b (right), with its conventional cell outlined. Polyhedra are drawn round Y and Mn.

## Competing phases

215 phases of these elements were relaxed in the same potential. They are known or predicted structures, some with an element swapped. The lowest mixture of them with the composition YMnCNO3, by shares of the atoms, with formation energies in eV per atom:
0.2857 of MnO (Fm-3m), -2.0087
0.1786 of Y2O3 (Ia-3), -3.9557
0.2857 of Y2CO5 (C2/c), -3.1670
0.1071 of C (P63/mmc), 0.0000
0.1429 of N2 (Pa-3), 0.0000
The mixture's formation energy is -2.1852 and that of the lowest state of YMnCNO3 is -2.0706 eV per atom, so the crystal lies 114.6 meV/atom above the mixture at 0 K, without zero-point energy. At 0 K in this potential, YMnCNO3 is unstable against decomposition into MnO, Y2O3, Y2CO5, C and N2. A competing phase that the list lacks would raise that height.

Other phases, with the space group that each started in, its formation energy in eV per atom and its height in meV per atom above that mixture's plane:
N2 (P42/mnm) 0.000, 0
C (R-3m) 0.000, 0
N2 (R-3c) 0.002, +2
C (Fmmm) 0.002, +2
YMnO3 (Pnma) -3.040, +19
YMnO3 (P63cm) -3.040, +19
C3N (Cmmm) 0.023, +23
Y2CO5 (Cmcm) -3.136, +31
Y2CO5 (Ama2) -3.134, +33
Y2O3 (C2/m) -3.922, +33
YMnO3 (P63/mmc) -3.020, +39
Y2O3 (P21/m) -3.915, +41
Mn17O18 (P-1) -1.985, +45
MnO (P63mc) -1.961, +47
Y2O3 (R-3c) -3.906, +50
Y2CN2O2 (P-3m1) -2.374, +55
Mn10O11 (P-1) -1.990, +56
Y2CN2O2 (P63/mmc) -2.373, +56
Mn3O4 (I41/amd) -2.063, +56
Mn9O10 (P-1) -1.991, +58
MnCO3 (R-3c) -1.857, +58
MnCO3 (Cc) -1.857, +58
MnO (I-4m2) -1.949, +59
Mn3O4 (I41/a) -2.055, +64
Mn10O11 (P-1) -1.971, +74
Mn3O4 (C2/m) -2.040, +78
MnCN2 (P63/mmc) -0.223, +87
MnCN2 (R-3m) -0.222, +87
MnCO3 (P2/c) -1.819, +96
Y8Mn7O24 (P-1) -3.009, +97
Mn3O4 (Pbcm) -2.018, +101
YMn2O5 (Pbam) -2.654, +108
YMn2O4 (I41/a) -2.650, +109
Y2C3O9 (I213) -2.491, +113
YMn2O4 (C2/c) -2.634, +125
Mn2O3 (Pbca) -2.008, +154
Y2Mn2O7 (Fd-3m) -2.877, +157
Mn2O3 (Ia-3) -2.004, +159
YMn7O12 (Im-3) -2.223, +164
Y2C2N4O (C2/c) -1.387, +194
Mn2O3 (C2/c) -1.968, +195
Y2C3N6 (C2/m) -0.818, +222
Mn5O8 (C2/m) -1.955, +231
Mn2O3 (R-3c) -1.921, +242
Y2C3N6 (R-3c) -0.791, +249
Mn5N4O (Immm) -0.626, +271
MnN (Fm-3m) -0.331, +288
Mn3O5 (P-1) -1.897, +304
Mn3O5 (C2/c) -1.896, +305
Y3MnO7 (C2221) -3.129, +312
Mn5C12O12 (P6/mmm) -1.047, +317
Mn5O8 (F-43m) -1.868, +318
Mn5O8 (R-3m) -1.867, +320
Mn4O7 (P-1) -1.874, +345
Mn7O12 (Im-3) -1.864, +347
MnN (P63/mmc) -0.272, +347
MnN2O2 (C2/m) -0.978, +381
Mn5O9 (P-1) -1.842, +387
Mn6O11 (P-1) -1.834, +401
Mn7O13 (P-1) -1.826, +414
CO2 (Pa-3) -1.439, +414
CO2 (Cmce) -1.431, +422
CO2 (P42/mnm) -1.430, +423
Mn2CN2O2 (P3m1) -0.724, +424
Mn3N2 (I4/mmm) -0.318, +425
MnN (F-43m) -0.174, +445
YO2 (C2/m) -3.313, +447
Mn6O11 (P63/mmc) -1.785, +450
YC2O6 (I-42d) -2.025, +463
Mn15O28 (P-1) -1.774, +467
MnO2 (P42/mnm) -1.793, +473
MnO2 (Pnnm) -1.793, +473
MnO2 (C2/m) -1.785, +480
MnO2 (Pnma) -1.781, +484
YMnO4 (I41/amd) -2.516, +496
Y2C3O11 (Cmc21) -2.129, +497
YMn2O6 (P-31m) -2.261, +502
Mn3N2 (Ia-3) -0.236, +507
Mn3N2 (R-3c) -0.227, +516
Mn2N (P-31m) -0.296, +530
Mn2N (Pbcn) -0.295, +531
Mn2N (Pnnm) -0.290, +536
MnC2O6 (R-3) -1.437, +554
Mn2N (P63/mmc) -0.224, +602
Mn12N5 (P-31m) -0.262, +612
Mn8N3 (C2) -0.241, +660
Mn3N (P6322) -0.222, +707
Mn3N (P312) -0.220, +708
Mn3N (P-6m2) -0.176, +753
Mn3C2 (Pnma) 0.016, +759
Y2MnN3 (Immm) -1.337, +776
Mn3C2 (Cmcm) 0.044, +787
Mn2C (Pnnm) -0.035, +791
Mn2C (Pbcn) -0.032, +794
Mn4N (Pm-3m) -0.189, +801
Mn7C3 (Pnma) -0.046, +821
Mn5C2 (C2/c) -0.053, +832
Mn2C (P-3m1) 0.033, +859
Mn2C (P63/mmc) 0.046, +871
Mn3C (Pnma) -0.056, +873
Y6N5O (C2/m) -2.181, +911
Mn23C6 (Fm-3m) -0.064, +918
Y5N4O (Immm) -2.220, +918
Y4N3O (Pm-3m) -2.279, +929
Mn3C (P6322) 0.015, +943
Mn3C (R-3c) 0.019, +948
YN (Fm-3m) -1.911, +949
Y2NO (R-3m) -2.599, +956
YNO4 (Pcca) -1.817, +989
Mn4C (Pm-3m) 0.009, +1000
Mn8N (Fm-3m) -0.091, +1010
YNO4 (Aem2) -1.787, +1019
Mn8N (P42/mnm) -0.051, +1050
Y8CN3O4 (R-3m) -2.467, +1088
Y6CN3O2 (C2/m) -2.208, +1116
Y6CN2O3 (C2/m) -2.425, +1130
Mn8O21 (P-1) -1.142, +1212
Mn (I-43m) 0.000, +1238
Mn (P4132) 0.033, +1271
Mn (Fm-3m) 0.045, +1284
Y4CO3 (P2/c) -2.616, +1286
Y6C2NO3 (C2/m) -2.228, +1327
MnN2O6 (Pa-3) -0.661, +1330
Y3CO2 (Immm) -2.449, +1338
Y2Mn17C3 (R-3m) -0.110, +1367
Y2Mn17C3 (P63/mmc) -0.108, +1369
YMn2C2 (Fddd) -0.257, +1382
Y6N5 (C2/m) -1.728, +1392
YN3O9 (P21/c) -0.968, +1396
YMnC2 (Cmcm) -0.336, +1404
YMnC2 (Amm2) -0.320, +1420
Y3Mn2C6 (P63/m) -0.355, +1431
Y10Mn13C18 (I-43m) -0.351, +1437
Y2MnC4 (Ibam) -0.357, +1454
MnO3 (Imma) -0.938, +1455
Y2Mn17C2 (C2/m) -0.079, +1468
Y11Mn12C18 (I-43m) -0.366, +1531
YC2 (I4/mmm) -0.367, +1540
Y2CO (C2/c) -2.002, +1553
YC2 (C2/m) -0.348, +1559
Y2CO (R-3m) -1.992, +1563
Mn2O7 (P21/c) -0.839, +1598
Y4C7 (P21/c) -0.447, +1633
Y4C7 (P21/c) -0.445, +1636
Y2Mn2C3 (C2/m) -0.340, +1648
Y4N3 (I4/mmm) -1.564, +1705
MnN4O12 (P-1) -0.324, +1711
NO2 (Im-3) -0.049, +1804
NO2 (P21/c) -0.046, +1807
Y6C2NO2 (C2/m) -1.802, +1824
NO2 (Im-3) -0.014, +1839
Y2C3 (I-43d) -0.409, +1879
Y12Mn5C15 (P-62m) -0.440, +1899
N2O5 (P63/mmc) -0.056, +1929
Y8C4O3 (C2/m) -1.650, +1957
Y3N2 (R-3m) -1.472, +1961
Y3C4 (P4/mnc) -0.478, +1974
Y15C19 (P-421c) -0.476, +2048
YMnC (P42/mmc) -0.256, +2064
Y4C5 (Pbam) -0.476, +2067
Y2MnC2 (Pnma) -0.391, +2145
Y3MnC3 (Cmcm) -0.398, +2230
NO4 (Pna21) 0.055, +2278
Y4C2O (Imma) -1.292, +2374
Y2N (R-3m) -1.198, +2616
Y8C3O2 (C2/m) -1.303, +2645
O2 (C2/m) 0.000, +2779
O2 (P41212) 0.000, +2779
Y8CN3 (R-3m) -1.017, +2797
Y4C3 (I-43d) -0.421, +2848
Y4CN (Imma) -0.822, +2992
Y3C2 (P-3m1) -0.420, +3012
Y6C2N (C2/m) -0.693, +3121
Y6C2O (C2/m) -0.990, +3133
Y8C3O (R-3m) -0.863, +3183
Y8C3N (R-3m) -0.629, +3185
Y2C (R-3m) -0.423, +3390
Y2C (P-3m1) -0.391, +3423
Y3C (Immm) -0.257, +4034
Y (P63/mmc) 0.000, +5721
Y (R-3m) 0.010, +5731
Y (P63/mmc) 0.017, +5738
Y (Fm-3m) 0.040, +5761

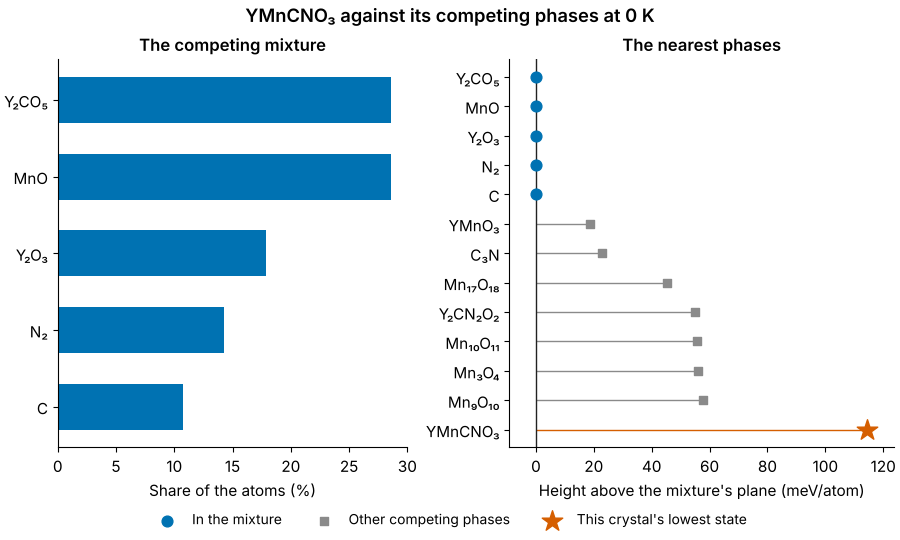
At 0 K the lowest state of YMnCNO3 lies 114.6 meV/atom above the lowest mixture of the competing phases that were tried, which by shares of the atoms is 29% Y2CO5, 29% MnO, 18% Y2O3, 14% N2 and 11% C. On the right, the lowest form of each nearby phase is set against a plane through the mixture's energies.

## The polymorphs against temperature

A polymorph is one ordered structure, or one framework with all its orderings, and states of nearly the same structure count as one. Its free energy is its static energy, with the free energy of its own orderings if it has any, plus harmonic vibrations, which for a framework are interpolated between those of up to three orderings. The symmetry copies of a framework's lowest ordering don't count as entropy in it, though some may remain where its symmetry wasn't found. Polymorphs don't mix: at each temperature the crystal takes the one of lowest free energy. The harmonic estimate flatters floppy frameworks, above all when hot, and knows nothing of melting. Orderings are worked out for only a few frameworks at most, so any other polymorph has no entropy of mixing, and its free energy is an upper bound.

The polymorphs in order of free energy at 300 K, with the space group (at a tolerance of its own, so it can differ from the other tables') and the volume in Å³/atom of the lowest state, and the energy in meV per atom above the products: static, and then the free energy at 100, 300, 600 and 900 K:
S1, P-1, 12.37: +114.5; +123.4, +143.2, +172.5, +205.7
S4, P-1, 12.38: +115.6; +124.4, +143.2, +171.2, +203.1 (its lowest state is S2)
S3, P2, 12.35: +115.9; +124.6, +143.7, +172.2, +204.6
F2, P1, 11.96: +116.6; +125.6, +145.5, +174.8, +207.3 (orderings of one framework)
S17, P1, 12.16: +118.0; +126.8, +145.8, +174.1, +206.3
S5, P-1, 12.48: +116.2; +125.6, +145.8, +175.9, +210.0
S11, P1, 12.39: +117.0; +126.3, +146.3, +176.2, +210.1
S8, Pc, 12.40: +116.8; +126.1, +146.4, +176.8, +211.0
F3, P1, 12.11: +116.8; +126.1, +146.4, +176.8, +211.0 (orderings of one framework)
S34, P1, 12.30: +119.5; +128.0, +146.9, +175.0, +207.0
F1, P1, 12.28: +116.2; +126.1, +146.9, +178.1, +212.1 (orderings of one framework)
S24, P1, 12.04: +118.8; +127.8, +147.2, +176.1, +209.0
S16, P2/m, 12.17: +117.9; +127.1, +147.2, +177.2, +211.2
S52, P1, 12.16: +120.5; +128.8, +147.5, +175.2, +206.8
S43, C2/m, 12.26: +120.3; +128.7, +147.8, +176.1, +208.4
S19, P1, 12.23: +118.3; +127.7, +147.9, +178.1, +212.2
S63, P1, 12.23: +121.0; +129.3, +147.9, +175.6, +207.1
S96, P1, 12.09: +122.9; +131.2, +149.4, +176.5, +207.6
S113, P1, 12.13: +123.7; +131.7, +149.7, +176.6, +207.3
S737, P21/c, 13.59: +144.5; +149.2, +165.4, +187.7, +213.3 (soft modes, so its free energy is rough)
S848, P1, 12.61: +148.9; +152.9, +171.2, +195.7, +223.5 (vibrations borrowed from the most alike state; soft modes, so its free energy is rough)
S973, Cmce, 11.28: +152.7; +164.7, +187.7, +223.5, +263.5

Would YMnCNO3 split into other compounds? At each temperature in K, its lowest polymorph, that polymorph's free energy in meV per atom above the products', so that it splits where this is positive, and the reaction:
0 (static): S1, +114.6; 4 YMnCNO3 → 4 MnO + Y2O3 + Y2CO5 + 3 C + 4 N (as solid N2)
100: S1, +123.4; 4 YMnCNO3 → 4 MnO + Y2O3 + 3 C + Y2CO5 + 2 N2 (gas)
200: S1, +133.3; 4 YMnCNO3 → 4 MnO + Y2O3 + 3 C + Y2CO5 + 2 N2 (gas)
300: S1, +143.2; 4 YMnCNO3 → 4 MnO + Y2O3 + 3 C + Y2CO5 + 2 N2 (gas)
450: S4, +157.3; 4 YMnCNO3 → 4 MnO + Y2O3 + 3 C + Y2CO5 + 2 N2 (gas)
600: S4, +171.2; 4 YMnCNO3 → 4 MnO + Y2O3 + 3 C + Y2CO5 + 2 N2 (gas)
750: S4, +184.8; 4 YMnCNO3 → 4 MnO + Y2O3 + 3 C + Y2CO5 + 2 N2 (gas)
900: S4, +203.1; 4 YMnCNO3 → 4 MnO + 2 Y2O3 + 3 C + CO2 (gas) + 2 N2 (gas)

In this potential, at 100, 200, 300, 450, 600 and 750 K YMnCNO3 is unstable, and would split into C, MnO, Y2CO5, Y2O3 and N2 gas; at 900 K it is unstable, and would split into C, MnO, Y2O3, CO2 gas and N2 gas. The products are the lowest mixture of the competing phases at each temperature, as ordered harmonic solids or ideal gases at 1 bar. There are no liquids, so a temperature at which a gas appears is rough. They form no solid solutions, which flatters a hot crystal. Nothing here says how fast it would split. Among the products at 0 K, Y2CO5 came from a known structure with an element swapped. Y2O3 and N2 had over 1% of imaginary modes in a small supercell, which were counted as real, so the products' free energy is rough.

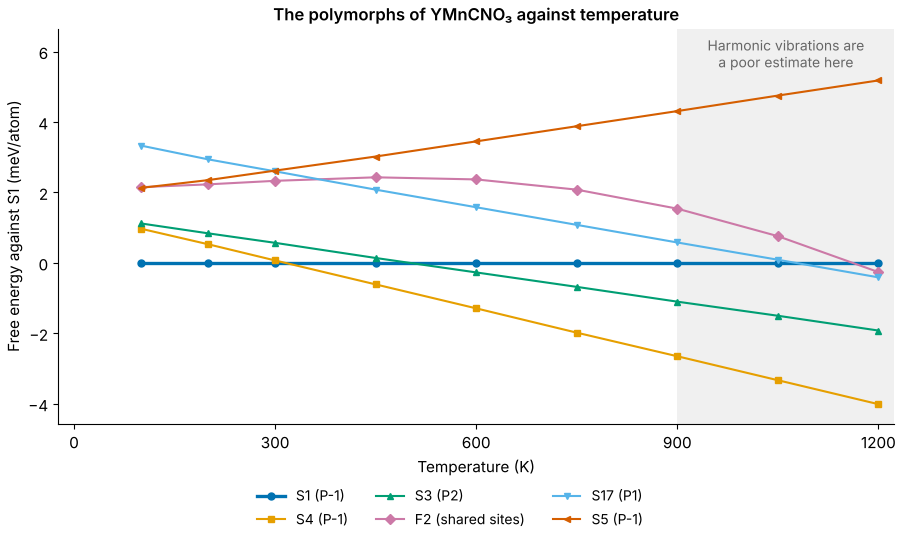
The free energies of the 6 polymorphs that come nearest to the lowest at some temperature up to 900 K, each with harmonic vibrations and any orderings of its own. The lowest is S1 from 100 to 300 K and S4 from 450 to 900 K. The next is S4 at 300 K, 0.1 meV/atom higher, and S3 at 900 K, 1.5 meV/atom higher.

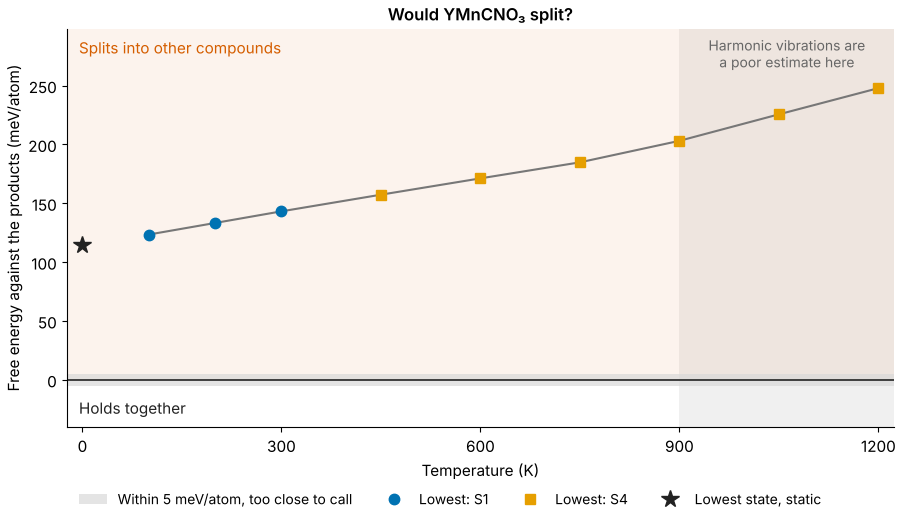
The free energy of the lowest polymorph against the lowest products at each temperature, in the learned potential with harmonic vibrations on both sides. It lies at +143.2 meV/atom at 300 K and +203.1 at 900 K. The products are C, MnO, Y2CO5, Y2O3 and N2 gas at 300 K, and C, MnO, Y2O3, CO2 gas and N2 gas at 900 K. They form no solid solutions, and nothing is allowed to melt.
